# The electronic properties of each polymorph of Ba12Mg7Be2As6Cl24

The nominal charges in Ba12Mg7Be2As6Cl24 are Ba +2, Mg +2, Be +2, As -3 and Cl -1. A search with a learned interatomic potential found its low states, of which a few were chosen to stand for the rest. The states were relaxed in DFT (VASP 6.6.1, r²SCAN+rVV10, PAW, a cutoff of 600 eV, no spin-orbit coupling and no U), keeping their symmetry. They were picked by the potential's energies, as the lowest states of the close polymorphs and of some unlike ones, with samples of the orderings, so some low states are left out. The relaxations used a coarser k-mesh than the final energies and bands. A structure is given by its space group, its conventional cell in Å and degrees, and one atom of each site, with its Wyckoff position and fractional coordinates. Wave vectors and meshes refer to the primitive cell that was calculated, which isn't always the one printed. An atom's neighbours are those within 1.2 times the distance of its nearest, with each distance scaled by the two atoms' covalent radii, and any within the sum of those radii.

The states, with their space group (at a looser tolerance than in the listed structures), their energy in meV per atom above the lowest in DFT and in the learned potential, their volume in Å³/atom, and their r²SCAN+rVV10 gap in eV:
F1-1 (one ordering of polymorph F1), P1: 0.0, 0.0, 28.41, 2.24 (3.51 in the hybrid)
F2-1 (one ordering of polymorph F2), P1: +7.8, +6.9, 28.58, 2.30 (3.57 in the hybrid)
S34 (an ordered state), P1: +8.8, +13.0, 26.67, 1.77 (2.99 in the hybrid)
F3-1 (one ordering of polymorph F3), P1: +8.9, +8.0, 28.44, 2.08 (3.35 in the hybrid)
S10 (an ordered state), P1: +10.9, +10.3, 28.36, 2.20 (3.48 in the hybrid)
S11 (an ordered state), P1: +11.0, +10.4, 28.62, 2.29 (3.57 in the hybrid)
S6 (an ordered state), P1: +11.0, +8.2, 28.66, 2.11 (3.38 in the hybrid)
S7 (an ordered state), P1: +11.2, +8.2, 28.71, 2.16 (3.43 in the hybrid)
S8 (an ordered state of polymorph S7), P1: +11.2, +8.4, 28.69, 2.16 (3.43 in the hybrid)
S12 (an ordered state), P1: +13.6, +11.4, 28.81, 1.95 (3.19 in the hybrid)
F1-SQS (a special quasirandom structure of polymorph F1), P1: +38.2, +38.0, 28.35, 2.12 (3.39 in the hybrid)
The hybrid's share of exact exchange is 1/ε∞. For S6, S34, F2-1, F3-1, S7, S8, S10, S11 and S12 it was taken from another low structure's ε∞. Any other ordering takes its framework's.

The polymorphs in DFT, with the static energy of the lowest state calculated for each, in meV per atom above the lowest of all and then against the competing mixture:
F1: 0.0, +81.0
F2: +7.8, +88.7
S34: +8.8, +89.7
F3: +8.9, +89.9
S10: +10.9, +91.8
S11: +11.0, +92.0
S6: +11.0, +92.0
S7: +11.2, +92.2
S12: +13.6, +94.6
In static DFT Ba12Mg7Be2As6Cl24 lies 81.0 meV/atom above Mg3As2, MgBe2As2 and BaCl2, which are DFT's lowest mixture of the solids that the potential put in a mixture at any temperature. With the potential's free energies shifted by DFT, the lowest polymorph with DFT and its free energy above the products in meV per atom are F1 at +81.2 at 100 K, F1 at +80.3 at 300 K, F1 at +79.7 at 450 K, F1 at +79.2 at 600 K and F1 at +78.2 at 900 K. On that basis, at 100, 300, 450, 600 and 900 K Ba12Mg7Be2As6Cl24 is unstable, and would split into BaCl2, Mg3As2 and MgBe2As2.

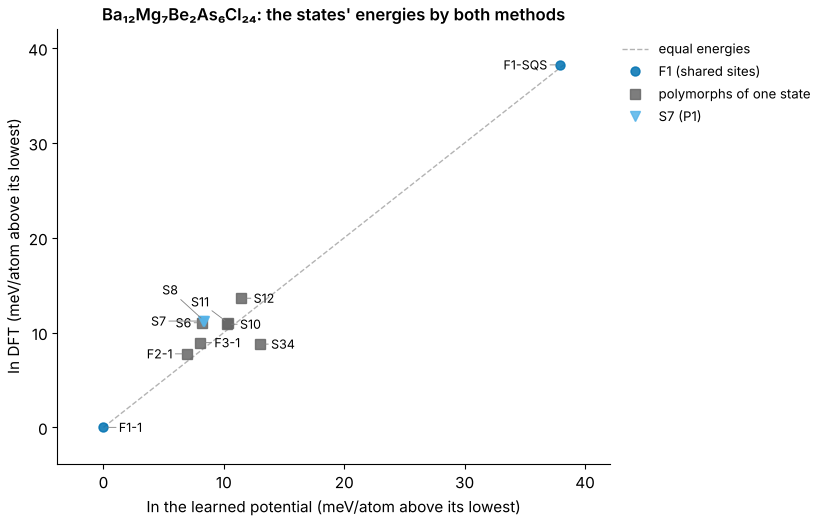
The static energies of the 11 states relaxed in r²SCAN+rVV10 against the learned potential's, by polymorph. Both put F1-1 lowest. After a common shift the two differ by 1.9 meV/atom, as a root mean square.

## Each polymorph's properties

The polymorphs' properties are for static structures, with no thermal expansion and no shift of the gap by vibrations.

Polymorph F2, from its one ordering with a weight in DFT, F2-1:
volume: 28.58 Å³/atom
r²SCAN+rVV10 gap: 2.296 eV
r²SCAN+rVV10 direct gap: 2.340 eV
gap in the hybrid: 3.568 eV
mean inverse hole mass: 1.58 per electron mass
mean inverse electron mass: 0.45 per electron mass

Polymorph S34, which is taken as one ordered structure:
volume: 26.67 Å³/atom
r²SCAN+rVV10 gap: 1.768 eV
r²SCAN+rVV10 direct gap: 2.044 eV
gap in the hybrid: 2.989 eV
mean inverse hole mass: 0.23 per electron mass
mean inverse electron mass: 1.48 per electron mass

Polymorph F3, from its one ordering with a weight in DFT, F3-1:
volume: 28.44 Å³/atom
r²SCAN+rVV10 gap: 2.080 eV
r²SCAN+rVV10 direct gap: 2.331 eV
gap in the hybrid: 3.353 eV
mean inverse hole mass: 1.62 per electron mass
mean inverse electron mass: 0.56 per electron mass

Polymorph S10, which is taken as one ordered structure:
volume: 28.36 Å³/atom
r²SCAN+rVV10 gap: 2.205 eV
r²SCAN+rVV10 direct gap: 2.331 eV
gap in the hybrid: 3.481 eV
mean inverse hole mass: 0.79 per electron mass
mean inverse electron mass: 0.79 per electron mass

Polymorph S11, which is taken as one ordered structure:
volume: 28.62 Å³/atom
r²SCAN+rVV10 gap: 2.295 eV
r²SCAN+rVV10 direct gap: 2.405 eV
gap in the hybrid: 3.571 eV
mean inverse hole mass: 1.40 per electron mass
mean inverse electron mass: -0.17 per electron mass (negative, so the band's curvature isn't resolved)

Polymorph S6, which is taken as one ordered structure:
volume: 28.66 Å³/atom
r²SCAN+rVV10 gap: 2.114 eV
r²SCAN+rVV10 direct gap: 2.290 eV
gap in the hybrid: 3.381 eV
mean inverse hole mass: 1.08 per electron mass
mean inverse electron mass: 0.14 per electron mass

Polymorph S7, which is taken as one ordered structure, from its state S8:
volume: 28.69 Å³/atom
r²SCAN+rVV10 gap: 2.163 eV
r²SCAN+rVV10 direct gap: 2.261 eV
gap in the hybrid: 3.429 eV
mean inverse hole mass: 0.97 per electron mass
mean inverse electron mass: 0.18 per electron mass

Polymorph S12, which is taken as one ordered structure:
volume: 28.81 Å³/atom
r²SCAN+rVV10 gap: 1.952 eV
r²SCAN+rVV10 direct gap: 1.952 eV
gap in the hybrid: 3.192 eV
mean inverse hole mass: 0.71 per electron mass
mean inverse electron mass: 0.74 per electron mass

The mean density of states of polymorph F1 at 300 K, per eV and atom, every 0.2 eV from -8 eV, with each ordering's valence top or Fermi level at 0:
0.00 0.00 0.00 0.00 0.00 0.00 0.00 0.00 0.00 0.00 0.00 0.00 0.00 0.00 0.15 0.59 0.60 0.92 1.23 1.55 1.56 1.27 1.14 1.35 1.41 1.69 1.14 0.41 0.20 0.15 0.10 0.22 0.19 0.30 0.31 0.29 0.25 0.25 0.20 0.08 0.09 0.01 0.00 0.00 0.00 0.00 0.00 0.00 0.00 0.00 0.00 0.09 0.06 0.13 0.18 0.17 0.33 0.49 0.73 0.87 0.81 0.83 0.96 1.04 1.05 1.02 0.92

The mean density of states of polymorph F1 at 900 K, per eV and atom, every 0.2 eV from -8 eV, with each ordering's valence top or Fermi level at 0:
0.00 0.00 0.00 0.00 0.00 0.00 0.00 0.00 0.00 0.00 0.00 0.00 0.00 0.00 0.15 0.59 0.60 0.92 1.23 1.55 1.56 1.27 1.14 1.35 1.41 1.69 1.14 0.41 0.20 0.15 0.10 0.22 0.19 0.30 0.31 0.29 0.25 0.25 0.20 0.08 0.09 0.01 0.00 0.00 0.00 0.00 0.00 0.00 0.00 0.00 0.00 0.09 0.06 0.13 0.18 0.17 0.33 0.49 0.73 0.87 0.81 0.83 0.96 1.04 1.05 1.02 0.92

The mean density of states of polymorph F2 at 300 K, per eV and atom, every 0.2 eV from -8 eV, with each ordering's valence top or Fermi level at 0:
0.00 0.00 0.00 0.00 0.00 0.00 0.00 0.00 0.00 0.00 0.00 0.00 0.08 0.24 0.51 0.83 1.08 1.57 1.75 1.41 1.14 1.30 1.62 1.39 1.29 0.57 0.19 0.10 0.08 0.14 0.14 0.24 0.28 0.28 0.26 0.33 0.30 0.20 0.21 0.08 0.03 0.00 0.00 0.00 0.00 0.00 0.00 0.00 0.00 0.00 0.00 0.06 0.13 0.10 0.30 0.44 0.61 0.84 0.85 0.84 0.92 1.00 0.97 1.10 0.99

The mean density of states of polymorph F2 at 900 K, per eV and atom, every 0.2 eV from -8 eV, with each ordering's valence top or Fermi level at 0:
0.00 0.00 0.00 0.00 0.00 0.00 0.00 0.00 0.00 0.00 0.00 0.00 0.08 0.24 0.51 0.83 1.08 1.57 1.75 1.41 1.14 1.30 1.62 1.39 1.29 0.57 0.19 0.10 0.08 0.14 0.14 0.24 0.28 0.28 0.26 0.33 0.30 0.20 0.21 0.08 0.03 0.00 0.00 0.00 0.00 0.00 0.00 0.00 0.00 0.00 0.00 0.06 0.13 0.10 0.30 0.44 0.61 0.84 0.85 0.84 0.92 1.00 0.97 1.10 0.99

The mean density of states of polymorph F3 at 300 K, per eV and atom, every 0.2 eV from -8 eV, with each ordering's valence top or Fermi level at 0:
0.00 0.00 0.00 0.00 0.00 0.00 0.00 0.00 0.00 0.00 0.01 0.13 0.11 0.29 0.72 0.97 1.22 1.65 1.53 1.31 1.31 1.30 1.08 1.54 1.24 0.46 0.16 0.11 0.12 0.14 0.17 0.18 0.24 0.29 0.31 0.35 0.28 0.21 0.12 0.07 0.03 0.00 0.00 0.00 0.00 0.00 0.00 0.00 0.00 0.00 0.03 0.12 0.11 0.16 0.28 0.52 0.78 0.85 0.79 0.82 0.93 0.99 1.04 1.11 1.00

The mean density of states of polymorph F3 at 900 K, per eV and atom, every 0.2 eV from -8 eV, with each ordering's valence top or Fermi level at 0:
0.00 0.00 0.00 0.00 0.00 0.00 0.00 0.00 0.00 0.00 0.01 0.13 0.11 0.29 0.72 0.97 1.22 1.65 1.53 1.31 1.31 1.30 1.08 1.54 1.24 0.46 0.16 0.11 0.12 0.14 0.17 0.18 0.24 0.29 0.31 0.35 0.28 0.21 0.12 0.07 0.03 0.00 0.00 0.00 0.00 0.00 0.00 0.00 0.00 0.00 0.03 0.12 0.11 0.16 0.28 0.52 0.78 0.85 0.79 0.82 0.93 0.99 1.04 1.11 1.00

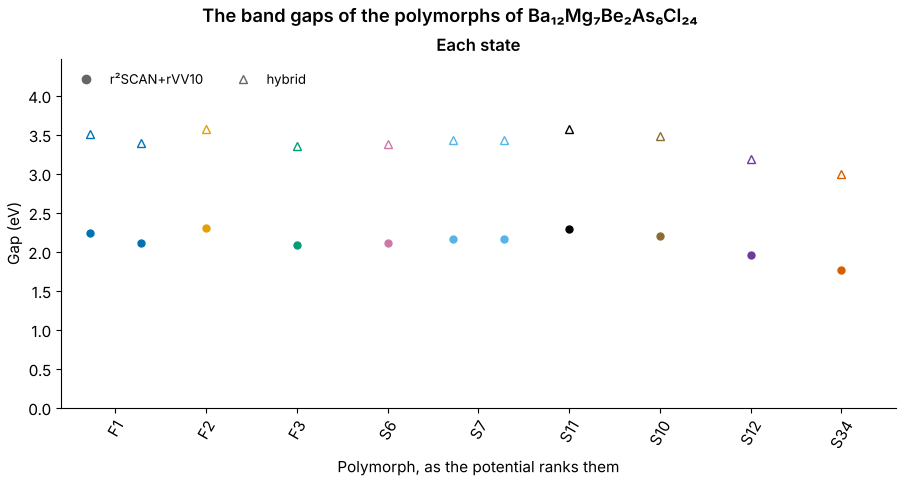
The gaps of each polymorph's states that have DFT, with the hybrid's as triangles; in r²SCAN+rVV10 F1 has 2.12 to 2.24 eV, counting the cell that began quasirandom.

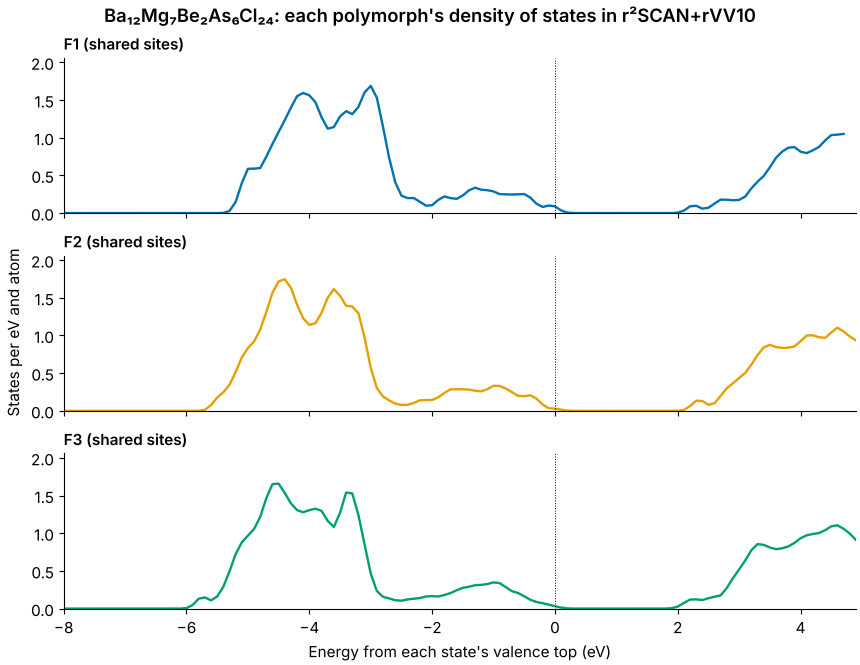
The density of states of F1, F2 and F3, the lowest 3 polymorphs in the potential at 300 K that have DFT. Each state's valence top is put at 0, and each is smeared by 0.1 eV.
